# The vibrations of MgGa2Ge20

MgGa2Ge20 is treated as an alloy, with no charges. These are the harmonic vibrations of its low states, in a learned interatomic potential.

## S1, at 0.0 meV/atom

Harmonic phonons, in a supercell of 161 atoms: the mean frequency is 5.58 THz and the highest 8.98 THz.
At Γ, in THz: 0.00 0.00 0.00 0.76 0.76 0.78 0.78 1.29 1.29 1.35 1.36 1.44 1.49 1.60 1.60 1.70 1.70 1.77 1.77 1.83 1.83 1.84 1.84 2.17 2.17 2.86 2.89 4.07 4.12 4.90 5.10 5.65 5.93 6.22 6.22 6.40 6.85 7.25 7.25 7.44 7.48 7.94 7.95 7.95 8.01 8.34 8.47 8.47 8.47 8.48 8.48 8.50 8.50 8.52 8.52 8.56 8.56 8.62 8.62 8.68 8.71 8.71 8.79 8.81 8.81 8.89 8.89 8.92 8.98
At the few wave vectors tested for instability, no mode lies below 0.3i THz.
The zero-point energy is 34.6 meV/atom. The vibrational free energy is -16.1 meV/atom at 300 K and -311.9 at 900 K, with entropies of 3.85 and 7.05 k per atom.

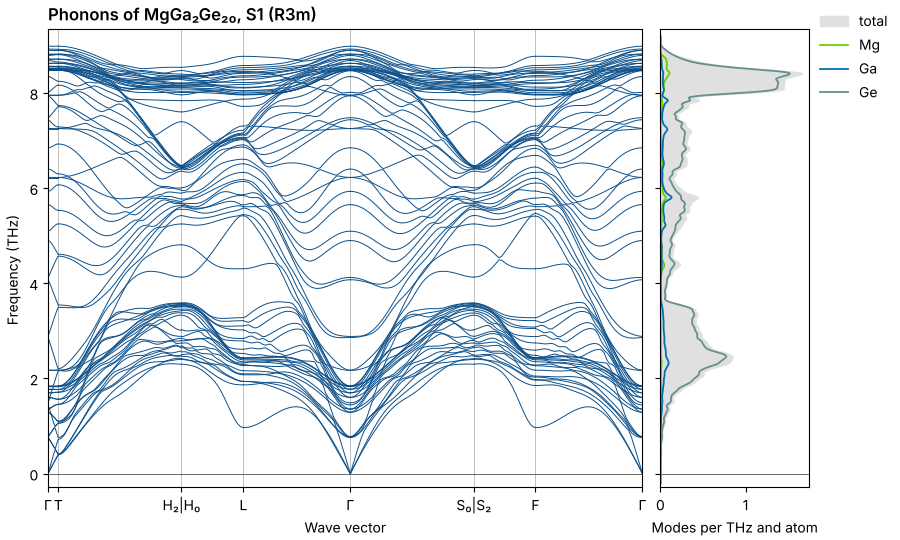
The phonon dispersion of S1, the lowest state, and its density of states by element, from finite displacements in a supercell of 1104 atoms in the learned potential, with no splitting of longitudinal and transverse optical modes at Γ. No branch is imaginary. The top tenth of the frequency range, which ends near 9.0 THz, is 92% Ge by kinetic energy, and the lowest 15% of the modes are 86% Ge.

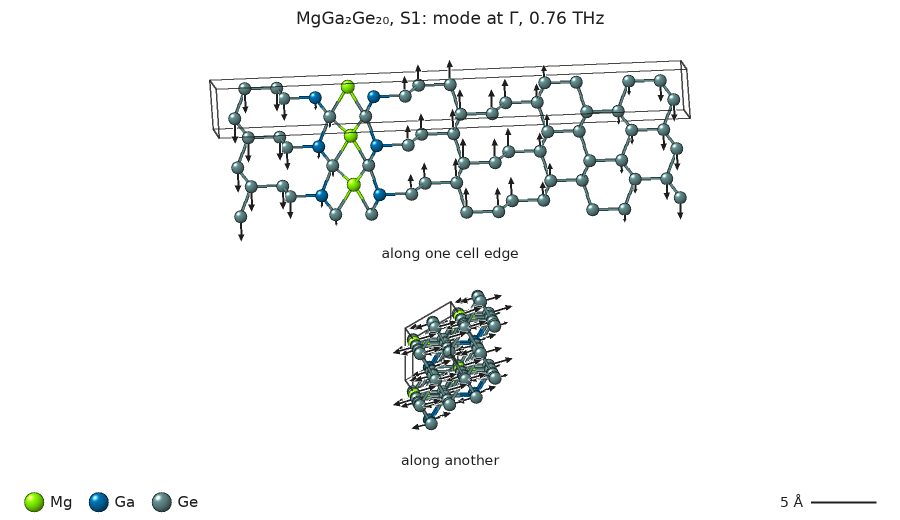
The lowest optical mode at Γ, in S1: 0.76 THz (25 cm⁻¹). By kinetic energy it is 99% Ge. The arrows give the atoms' displacements, much enlarged and seen along two edges of the cell. Those under 15% of the largest are left out.

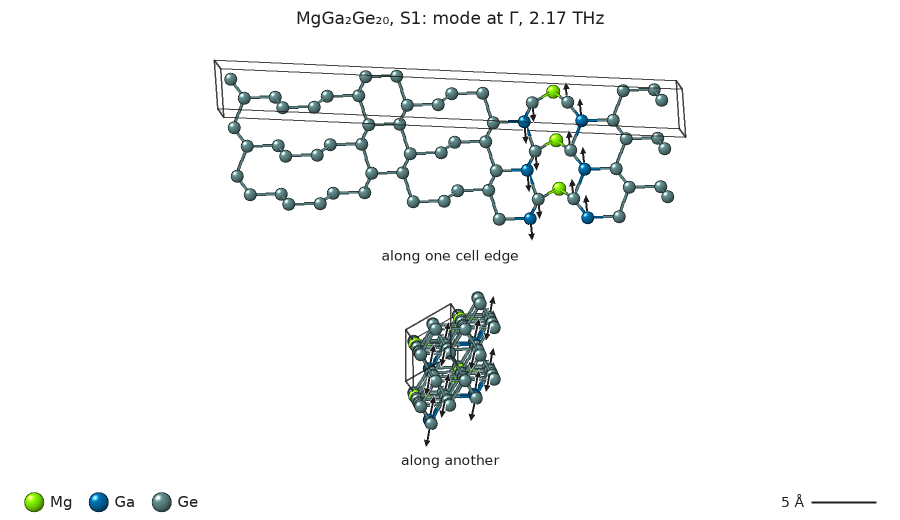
The mode at Γ in which Ga carries most of the motion, in S1: 2.17 THz (72 cm⁻¹). By kinetic energy it is 55% Ga and 45% Ge. The arrows give the atoms' displacements, much enlarged and seen along two edges of the cell. Those under 15% of the largest are left out.

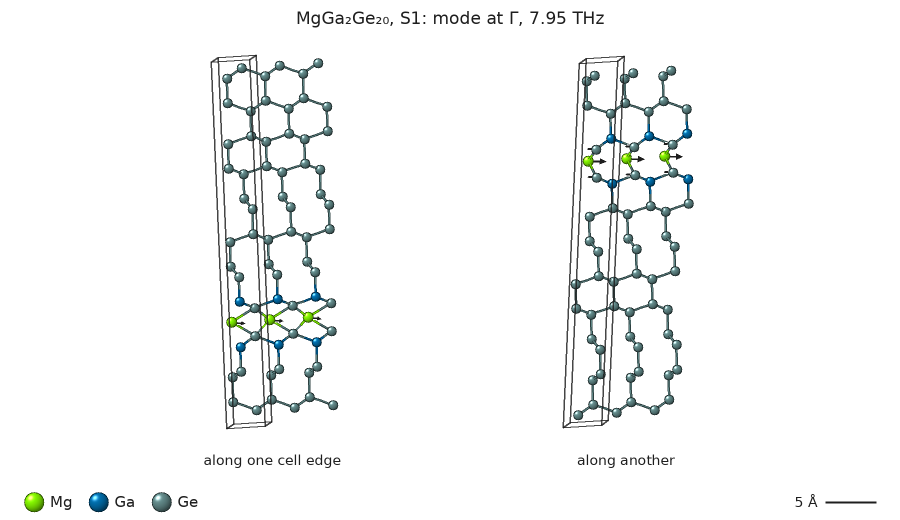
The mode at Γ in which Mg carries most of the motion, in S1: 7.95 THz (265 cm⁻¹). By kinetic energy it is 52% Mg, 38% Ge and 10% Ga. The arrows give the atoms' displacements, much enlarged and seen along two edges of the cell. Those under 15% of the largest are left out.

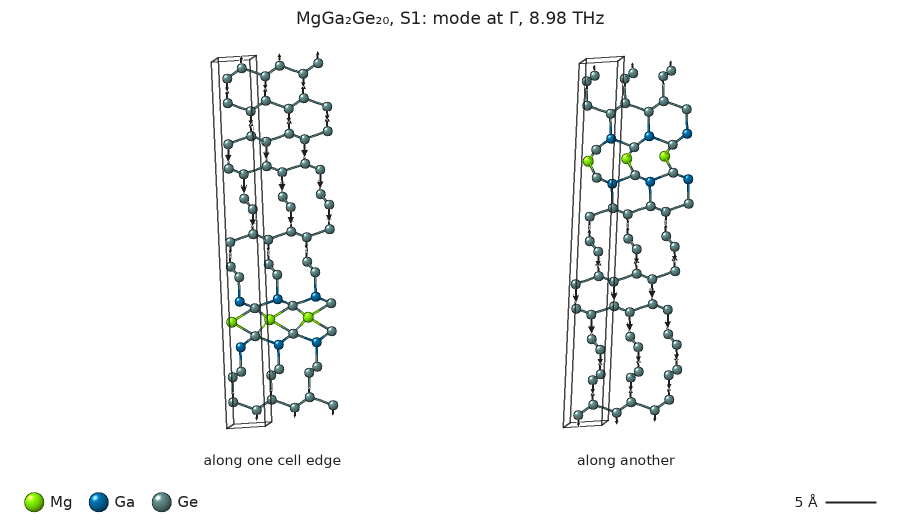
The highest mode at Γ, in S1: 8.98 THz (300 cm⁻¹). By kinetic energy it is 100% Ge. The arrows give the atoms' displacements, much enlarged and seen along two edges of the cell. Those under 15% of the largest are left out.

## S5, at +4.1 meV/atom

Harmonic phonons, in a supercell of 184 atoms: the mean frequency is 5.62 THz and the highest 10.08 THz.
At the few wave vectors tested for instability, no mode lies below 0.3i THz.
The zero-point energy is 34.8 meV/atom. The vibrational free energy is -17.2 meV/atom at 300 K and -315.5 at 900 K, with entropies of 3.90 and 7.09 k per atom.

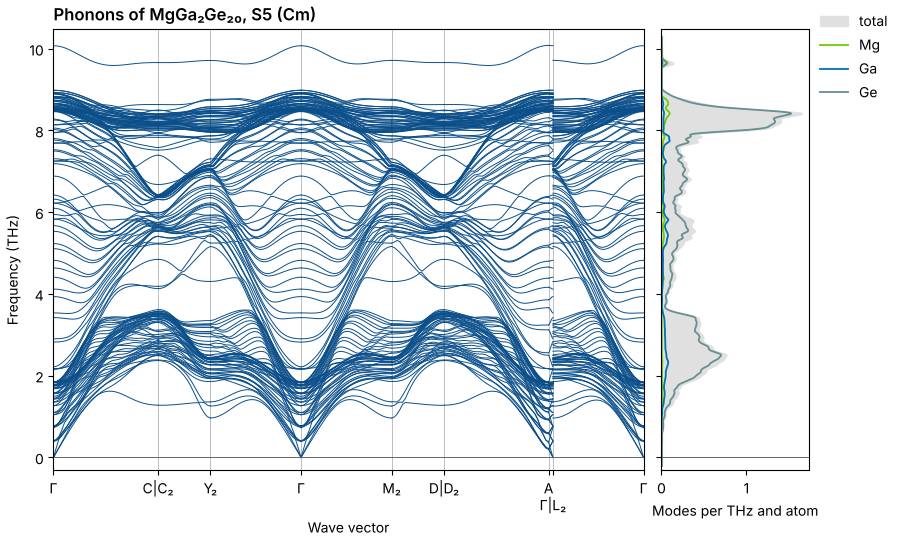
The phonon dispersion of S5, at +4.1 meV/atom, and its density of states by element, from finite displacements in a supercell of 1472 atoms in the learned potential, with no splitting of longitudinal and transverse optical modes at Γ. No branch is imaginary. The top tenth of the frequency range, which ends near 10.1 THz, is 51% Mg and 41% Ge by kinetic energy, and the lowest 15% of the modes are 85% Ge.

## S35, at +10.5 meV/atom

Harmonic phonons, in a supercell of 184 atoms: the mean frequency is 5.58 THz and the highest 11.88 THz.
This small supercell only interpolates most wave vectors, so imaginary modes in it are weak evidence of instability. They came out at q = (0.5, 0, 0), 1.64i THz (its cell is too large to follow); q = (0.5, 0, 0.5), 1.64i THz (its cell is too large to follow); q = (0.5, 0.5, 0), 1.64i THz (its cell is too large to follow); q = (0.5, 0.5, 0.5), 1.64i THz (its cell is too large to follow).
On the mesh, 0.4% of the modes came out below 0.3i THz. Imaginary modes count as real in what follows.
The zero-point energy is 34.7 meV/atom. The vibrational free energy is -17.5 meV/atom at 300 K and -316.5 at 900 K, with entropies of 3.92 and 7.11 k per atom.

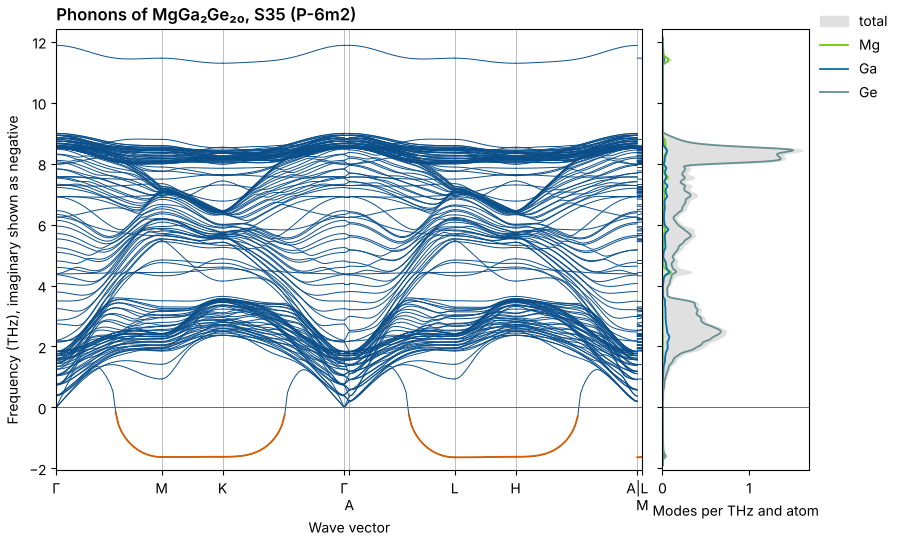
The phonon dispersion of S35, at +10.5 meV/atom, and its density of states by element, from finite displacements in a supercell of 1472 atoms in the learned potential, with no splitting of longitudinal and transverse optical modes at Γ. Branches fall to 1.64i THz, and 0.5% of all modes lie below 0.3i THz, so it is dynamically unstable. The top tenth of the frequency range, which ends near 11.9 THz, is 76% Mg and 20% Ga by kinetic energy.

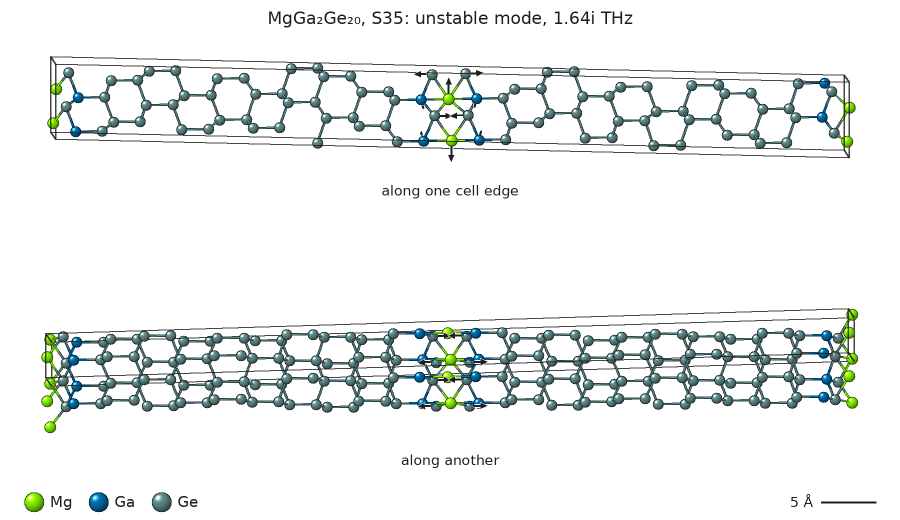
The softest mode of S35 among the wave vectors that the supercell holds, 1.64i THz at q = (0.5, 0, 0.5) in the primitive cell's axes, which is 72% Ge, 17% Mg and 11% Ga by kinetic energy. Moved along it and relaxed, the structure fell by 0.4 meV/atom. The arrows give the atoms' displacements, much enlarged and seen along two edges of the cell. Those under 15% of the largest are left out.
